# Local structure and the atoms' vibrations: Zn3BP3O12, polymorph S1

The nominal charges in Zn3BP3O12 are Zn +2, B +3, P +5 and O -2.

The phonons here are calculated in the learned interatomic potential that was used for the structure search.

Total scattering and X-ray absorption fine structure see distances between atoms, blurred by vibration. Neighbours tend to move together, so the blur is less than their separate motions would give. For two atoms joined by the unit vector d, the mean square relative displacement is σ² = d·U₁·d + d·U₂·d − 2⟨(d·u₁)(d·u₂)⟩, where U is an atom's own mean square displacement and the last term is summed over all the phonons with their phases.

## Polymorph S1

The phonons are the learned potential's, from a supercell of 3382 atoms and a mesh of 8×8×6 wave vectors. Distances are those of its static structure, with no thermal expansion.

### Near contacts

Each row is a set of contacts that symmetry makes equal, in the first shell of its two elements. Two elements are listed if their shortest distance is within 1.25 times the larger of their nearest-neighbour distances. A shell ends at the widest gap in their distances that begins within 1.35 times the shortest. σ² is in Å². The last column is the share of the two atoms' separate motion at 300 K that their moving together removes.

| Pair | Length (Å) | In the primitive cell | σ² at 20 K | σ² at 100 K | σ² at 200 K | σ² at 300 K | σ² at 450 K | σ² at 600 K | Correlation |
| --- | --- | --- | --- | --- | --- | --- | --- | --- | --- |
| B–O | 1.444 | 2 | 0.0025 | 0.0025 | 0.0026 | 0.0027 | 0.0029 | 0.0032 | 74% |
| B–O | 1.444 | 2 | 0.0026 | 0.0026 | 0.0026 | 0.0027 | 0.0029 | 0.0032 | 77% |
| B–O | 1.446 | 2 | 0.0026 | 0.0026 | 0.0027 | 0.0027 | 0.0030 | 0.0033 | 80% |
| B–O | 1.516 | 2 | 0.0032 | 0.0032 | 0.0033 | 0.0035 | 0.0040 | 0.0047 | 74% |
| P–O | 1.482 | 2 | 0.0013 | 0.0013 | 0.0013 | 0.0013 | 0.0014 | 0.0015 | 88% |
| P–O | 1.493 | 2 | 0.0014 | 0.0014 | 0.0014 | 0.0014 | 0.0015 | 0.0016 | 90% |
| P–O | 1.505 | 2 | 0.0014 | 0.0014 | 0.0014 | 0.0015 | 0.0015 | 0.0017 | 89% |
| P–O | 1.512 | 2 | 0.0014 | 0.0015 | 0.0015 | 0.0015 | 0.0016 | 0.0018 | 88% |
| P–O | 1.521 | 2 | 0.0015 | 0.0015 | 0.0015 | 0.0016 | 0.0017 | 0.0019 | 89% |
| P–O | 1.540 | 2 | 0.0015 | 0.0015 | 0.0016 | 0.0016 | 0.0017 | 0.0019 | 86% |
| P–O | 1.542 | 2 | 0.0016 | 0.0016 | 0.0016 | 0.0016 | 0.0017 | 0.0019 | 86% |
| P–O | 1.547 | 2 | 0.0016 | 0.0016 | 0.0016 | 0.0016 | 0.0018 | 0.0020 | 86% |
| P–O | 1.550 | 2 | 0.0016 | 0.0016 | 0.0016 | 0.0016 | 0.0018 | 0.0020 | 87% |
| P–O | 1.550 | 2 | 0.0016 | 0.0016 | 0.0016 | 0.0016 | 0.0018 | 0.0020 | 86% |
| P–O | 1.559 | 2 | 0.0016 | 0.0016 | 0.0016 | 0.0017 | 0.0018 | 0.0021 | 87% |
| P–O | 1.608 | 2 | 0.0018 | 0.0018 | 0.0019 | 0.0020 | 0.0022 | 0.0025 | 83% |
| Zn–O | 1.901 | 2 | 0.0021 | 0.0022 | 0.0026 | 0.0032 | 0.0041 | 0.0052 | 74% |
| Zn–O | 1.905 | 2 | 0.0024 | 0.0024 | 0.0027 | 0.0032 | 0.0042 | 0.0052 | 81% |
| Zn–O | 1.914 | 2 | 0.0024 | 0.0025 | 0.0028 | 0.0034 | 0.0043 | 0.0054 | 79% |
| Zn–O | 1.934 | 2 | 0.0025 | 0.0026 | 0.0032 | 0.0040 | 0.0054 | 0.0068 | 84% |
| Zn–O | 1.954 | 2 | 0.0026 | 0.0027 | 0.0031 | 0.0038 | 0.0050 | 0.0063 | 75% |
| Zn–O | 1.971 | 2 | 0.0028 | 0.0031 | 0.0038 | 0.0049 | 0.0066 | 0.0085 | 71% |
| Zn–O | 1.995 | 2 | 0.0030 | 0.0032 | 0.0038 | 0.0047 | 0.0064 | 0.0081 | 69% |
| Zn–O | 2.013 | 2 | 0.0031 | 0.0032 | 0.0040 | 0.0050 | 0.0068 | 0.0086 | 70% |
| Zn–O | 2.017 | 2 | 0.0031 | 0.0033 | 0.0040 | 0.0050 | 0.0067 | 0.0086 | 71% |
| Zn–O | 2.021 | 2 | 0.0032 | 0.0034 | 0.0042 | 0.0053 | 0.0072 | 0.0092 | 68% |
| Zn–O | 2.072 | 2 | 0.0033 | 0.0037 | 0.0049 | 0.0064 | 0.0088 | 0.0114 | 58% |
| Zn–O | 2.075 | 2 | 0.0037 | 0.0040 | 0.0052 | 0.0068 | 0.0094 | 0.0121 | 62% |

Where a shell is narrow, a measurement sees its thermal σ² and the static variance of its lengths added together. By kind, and split at any gap of over 0.2 Å, these are:

| Pair | Contacts in the primitive cell | Mean length (Å) | Static variance (Å²) | Thermal σ² at 20 K (Å²) | At 300 K | Range of lengths (Å) | Range of σ² at 300 K |
| --- | --- | --- | --- | --- | --- | --- | --- |
| B–O | 8 | 1.462 | 0.0010 | 0.0027 | 0.0029 | 1.444 to 1.516 | 0.0027 to 0.0035 |
| P–O | 24 | 1.534 | 0.0011 | 0.0015 | 0.0016 | 1.482 to 1.608 | 0.0013 to 0.0020 |
| Zn–O | 24 | 1.981 | 0.0034 | 0.0028 | 0.0046 | 1.901 to 2.075 | 0.0032 to 0.0068 |

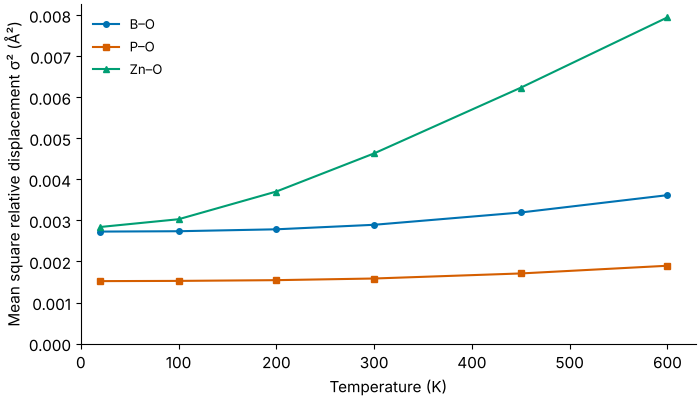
The mean σ² of each kind of near contact in S1. A stiff bond has a small value that rises slowly.

### Pair distribution

Every pair within 13.5 Å adds a Gaussian of variance σ² at its distance. With ρᵢⱼ(r) the pairs of two elements per Å and per atom, each counted from both of its atoms, ρ the atoms per Å³ and w an element's weight, G(r) = Σ wᵢ·wⱼ·ρᵢⱼ(r)/(⟨w⟩²·r) − 4πr·ρ. Here ρ = 1/11.230. For X-rays w is taken as the atomic number, and for neutrons it is the natural element's scattering length in pymatgen's table. At 300 K, in 1/Å²:

| r (Å) | X-rays | neutrons |
| --- | --- | --- |
| 1.20 | −1.34 | −1.34 |
| 1.30 | −1.44 | −1.42 |
| 1.40 | −1.12 | −0.21 |
| 1.50 | 2.98 | 4.81 |
| 1.60 | 0.19 | 0.70 |
| 1.70 | −1.84 | −1.83 |
| 1.80 | −1.54 | −1.70 |
| 1.90 | 1.46 | 0.26 |
| 2.00 | 1.69 | 0.37 |
| 2.10 | −0.68 | −1.24 |
| 2.20 | −2.15 | −2.23 |
| 2.30 | −2.08 | −1.49 |
| 2.40 | −1.11 | 0.95 |
| 2.50 | −0.87 | 1.48 |
| 2.60 | −1.40 | −0.03 |
| 2.70 | −1.81 | −1.30 |
| 2.80 | −1.36 | −1.16 |
| 2.90 | −0.22 | −0.26 |
| 3.00 | 0.76 | 0.73 |
| 3.10 | 2.05 | 1.36 |
| 3.20 | 2.48 | 1.19 |
| 3.30 | 1.63 | 0.59 |
| 3.40 | 0.18 | −0.12 |
| 3.50 | −0.96 | −0.74 |
| 3.60 | −0.99 | −0.94 |
| 3.70 | −0.54 | −0.70 |
| 3.80 | 0.48 | 0.15 |
| 3.90 | 0.39 | −0.15 |
| 4.00 | −0.08 | −0.76 |
| 4.10 | 0.30 | −0.46 |
| 4.20 | 1.53 | 0.57 |
| 4.30 | 2.61 | 1.59 |
| 4.40 | 2.18 | 1.54 |
| 4.50 | 0.73 | 0.92 |
| 4.60 | −0.22 | 0.40 |
| 4.70 | −0.66 | 0.09 |
| 4.80 | −1.09 | −0.07 |
| 4.90 | −1.51 | −0.20 |
| 5.00 | −1.37 | −0.09 |
| 5.10 | −0.76 | −0.03 |
| 5.20 | −0.10 | 0.03 |
| 5.30 | 0.20 | 0.20 |
| 5.40 | −0.09 | 0.16 |
| 5.50 | −0.45 | −0.04 |
| 5.60 | −0.63 | −0.23 |
| 5.70 | −0.88 | −0.48 |
| 5.80 | −1.08 | −0.78 |
| 5.90 | −0.63 | −0.83 |
| 6.00 | 0.38 | −0.59 |
| 6.10 | 0.94 | −0.38 |
| 6.20 | 0.36 | −0.64 |
| 6.30 | −0.42 | −0.87 |
| 6.40 | −0.48 | −0.45 |
| 6.50 | −0.18 | 0.03 |
| 6.60 | 0.28 | 0.37 |
| 6.70 | 0.72 | 0.58 |
| 6.80 | 0.83 | 0.42 |
| 6.90 | 0.57 | 0.04 |
| 7.00 | 0.57 | 0.07 |
| 7.10 | 0.94 | 0.58 |
| 7.20 | 0.59 | 0.76 |
| 7.30 | −0.36 | 0.34 |
| 7.40 | −0.76 | −0.16 |
| 7.50 | −0.52 | −0.32 |
| 7.60 | −0.20 | −0.27 |
| 7.70 | 0.52 | 0.17 |
| 7.80 | 1.60 | 1.10 |
| 7.90 | 1.64 | 1.39 |
| 8.00 | 0.61 | 0.69 |

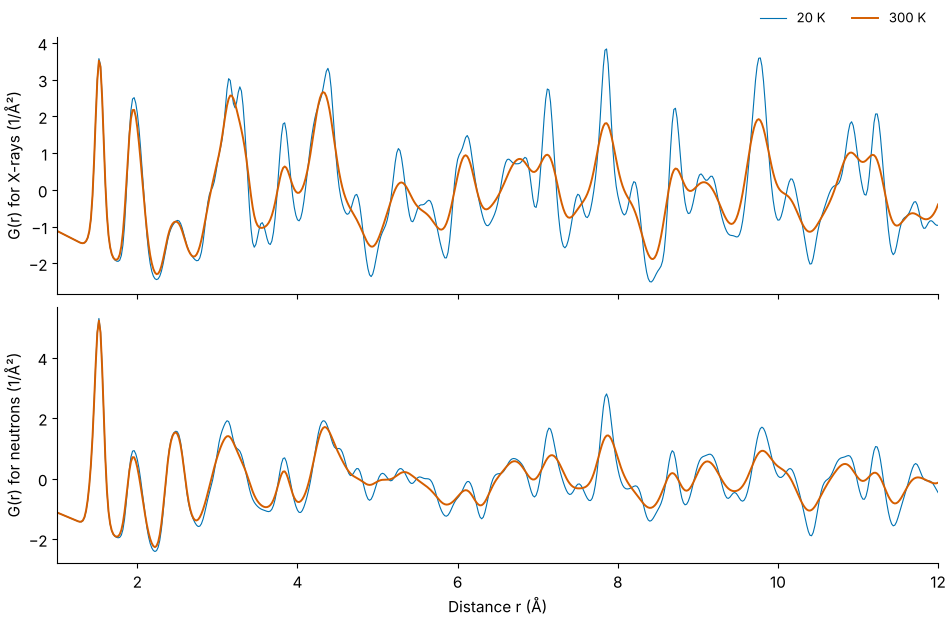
The reduced pair distribution function of S1 at 20 and 300 K, weighted for X-rays and for neutrons. The peaks' widths come from harmonic vibration alone, with no instrument's blur.

### Kinetic energies and isotopes

An atom's kinetic energy K is half of its share of every mode's energy, and its mean force constant is its mass times its mean square angular frequency. K exceeds the classical 3kT/2 by an amount that, when hot, goes as the force constant over the mass, so among one element's sites the stiffest draws the heavy isotopes most. Modes too soft to count elsewhere are given their classical energy here. For a nominal isotope one unit heavier than the element's mean mass m, whether or not it has one, ln β = (K/kT − 3/2)/(m + 1), to first order in the mass. For the first site below at 300 K that is (85.332/25.852 − 1.5)/(10.81 + 1) = 152.48×10⁻³. Between two phases at equilibrium the difference of their 1000 ln β is the vibrational part of the fractionation, per thousand. In the heaviest elements the nucleus's size matters more.

| Element | Atoms | Nearest neighbour (Å) | K at 20 K (meV) | K at 300 K | K at 600 K | Force constant (N/m) | 1000 ln β at 300 K | At 600 K |
| --- | --- | --- | --- | --- | --- | --- | --- | --- |
| B | 2 | 1.444 | 80.779 | 85.332 | 105.968 | 533 | 152.48 | 46.53 |
| O | 2 | 1.493 | 49.338 | 63.215 | 92.510 | 419 | 55.61 | 17.01 |
| O | 2 | 1.516 | 54.420 | 64.359 | 92.329 | 399 | 58.21 | 16.81 |
| O | 2 | 1.444 | 56.892 | 67.096 | 94.449 | 465 | 64.44 | 19.22 |
| O | 2 | 1.542 | 51.936 | 63.018 | 91.717 | 385 | 55.16 | 16.11 |
| O | 2 | 1.540 | 50.873 | 62.326 | 91.321 | 375 | 53.58 | 15.66 |
| O | 2 | 1.505 | 48.831 | 62.164 | 91.588 | 388 | 53.22 | 15.97 |
| O | 2 | 1.521 | 49.248 | 62.417 | 91.687 | 390 | 53.79 | 16.08 |
| O | 2 | 1.512 | 47.336 | 61.130 | 90.937 | 370 | 50.86 | 15.22 |
| O | 2 | 1.446 | 55.858 | 66.373 | 93.933 | 449 | 62.79 | 18.63 |
| O | 2 | 1.550 | 50.085 | 61.415 | 90.658 | 355 | 51.51 | 14.91 |
| O | 2 | 1.444 | 55.814 | 66.535 | 94.166 | 458 | 63.16 | 18.90 |
| O | 2 | 1.482 | 46.884 | 62.594 | 92.418 | 421 | 54.19 | 16.91 |
| P | 2 | 1.482 | 62.518 | 72.206 | 97.957 | 1102 | 40.44 | 12.34 |
| P | 2 | 1.512 | 61.663 | 71.655 | 97.527 | 1074 | 39.77 | 12.08 |
| P | 2 | 1.493 | 61.041 | 71.220 | 97.334 | 1067 | 39.25 | 11.96 |
| Zn | 2 | 1.905 | 17.023 | 42.099 | 79.291 | 183 | 1.94 | 0.51 |
| Zn | 2 | 1.901 | 16.621 | 41.865 | 79.161 | 169 | 1.80 | 0.47 |
| Zn | 2 | 1.934 | 16.947 | 42.028 | 79.246 | 178 | 1.89 | 0.49 |

## Limits

As a test, six supercells were drawn from the harmonic phonons' own distribution of displacements, with zero-point motion. This is the rms force that the harmonic constants miss in them, as a share of the whole, at the first of 100, 300 and 600 K where it passes 40%. The test's supercell is smaller than the phonons', and has harmonic constants of its own. A large share need not shift an element's mean frequency much.

| T (K) | All atoms of S1 | B | O | P | Zn |
| --- | --- | --- | --- | --- | --- |
| 600 | 30% | 26% | 32% | 26% | 44% |

The motion is harmonic, so the peaks are symmetric. These values have no error bar of their own. With the force constants interpolated between the supercell's own wave vectors, S1 has imaginary modes down to 0.33i THz, which are left out of any sum that meets them. At q = (−2/31, −2/31, −3/31) in the conventional cell's reciprocal axes, interpolation gives 0.33i THz, and a supercell that holds that wave vector gives 0.51 THz. So that mode is an artefact of the interpolation. False softness tends to overstate the atoms' thermal motion, and makes other values that hang on the lowest modes less sure. For Zn in S1 44% of the rms force isn't harmonic at 600 K, so that element's motion is rough from there. No separate long-range electric term is added to the phonons, so the splitting of longitudinal from transverse optical modes is missing at Γ and rough near it. Neutrons are strongly absorbed by natural B, and that absorption is left out.
